# The vibrations of Na3LiGa2Cu3Ag3I12

The nominal charges in Na3LiGa2Cu3Ag3I12 are Na +1, Li +1, Ga +1, Cu +1, Ag +1 and I -1. These are the harmonic vibrations of its low states, in a learned interatomic potential.

## S1, at 0.0 meV/atom

Harmonic phonons, in a supercell of 96 atoms: the mean frequency is 2.69 THz and the highest 7.51 THz.
This small supercell only interpolates most wave vectors, so imaginary modes in it are weak evidence of instability. They came out at q = (0, 0.5, 0.5), 1.02i THz (its cell is too large to follow); q = (0.5, 0, 0.5), 1.02i THz (its cell is too large to follow); q = (0.5, 0, 0), 1.02i THz (its cell is too large to follow); q = (0, 0.5, 0), 1.02i THz (its cell is too large to follow).
On the mesh, 0.5% of the modes came out below 0.3i THz. Imaginary modes count as real in what follows.
The zero-point energy is 16.7 meV/atom. The vibrational free energy is -79.1 meV/atom at 300 K and -494.8 at 900 K, with entropies of 6.12 and 9.39 k per atom.

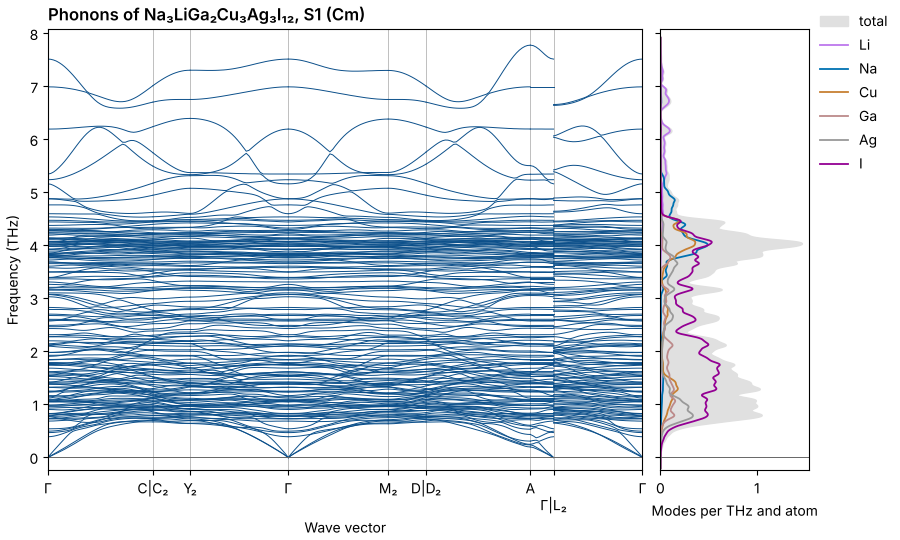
The phonon dispersion of S1, the lowest state, and its density of states by element, from finite displacements in a supercell of 1536 atoms in the learned potential, with no splitting of longitudinal and transverse optical modes at Γ. No branch is imaginary. The search's smaller supercell had given 1.02i THz at q = (0, 0.5, 0.5), which this one doesn't bear out. The top tenth of the frequency range, which ends near 7.7 THz, is 88% Li by kinetic energy, and the lowest 15% of the modes are 50% I and 30% Ag.

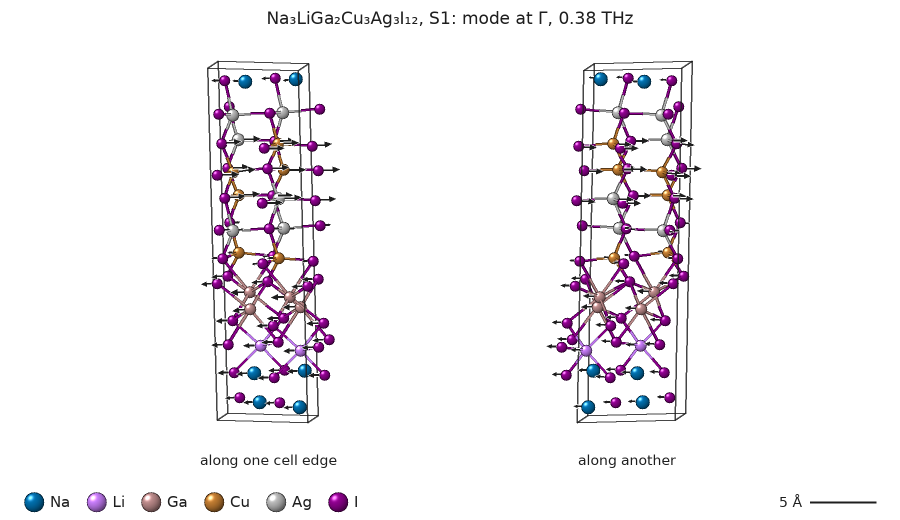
The lowest optical mode at Γ, in S1: 0.38 THz (13 cm⁻¹). By kinetic energy it is 65% I, 13% Cu and 12% Ag. The arrows give the atoms' displacements, much enlarged and seen along two edges of the cell. Those under 15% of the largest are left out.

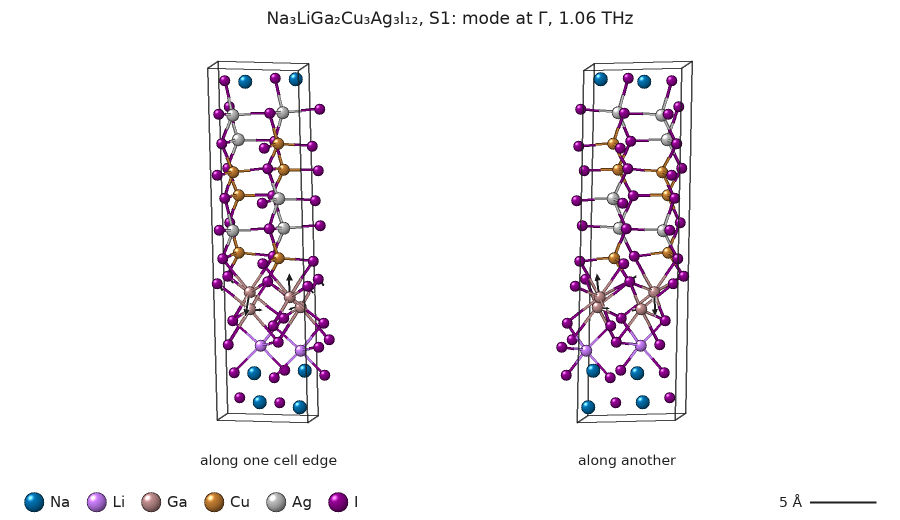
The mode at Γ in which Ga carries most of the motion, in S1: 1.06 THz (35 cm⁻¹). By kinetic energy it is 82% Ga and 15% I. The arrows give the atoms' displacements, much enlarged and seen along two edges of the cell. Those under 15% of the largest are left out.

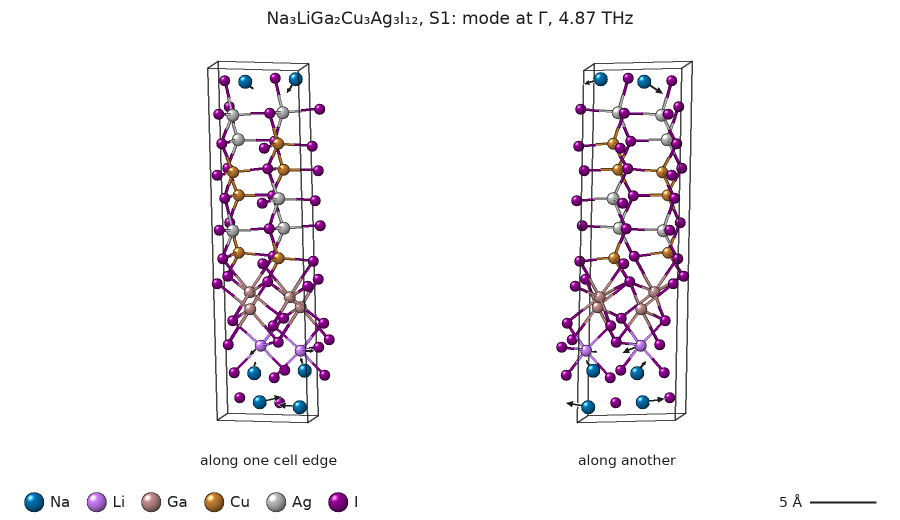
The mode at Γ in which Na carries most of the motion, in S1: 4.87 THz (163 cm⁻¹). By kinetic energy it is 89% Na. The arrows give the atoms' displacements, much enlarged and seen along two edges of the cell. Those under 15% of the largest are left out.

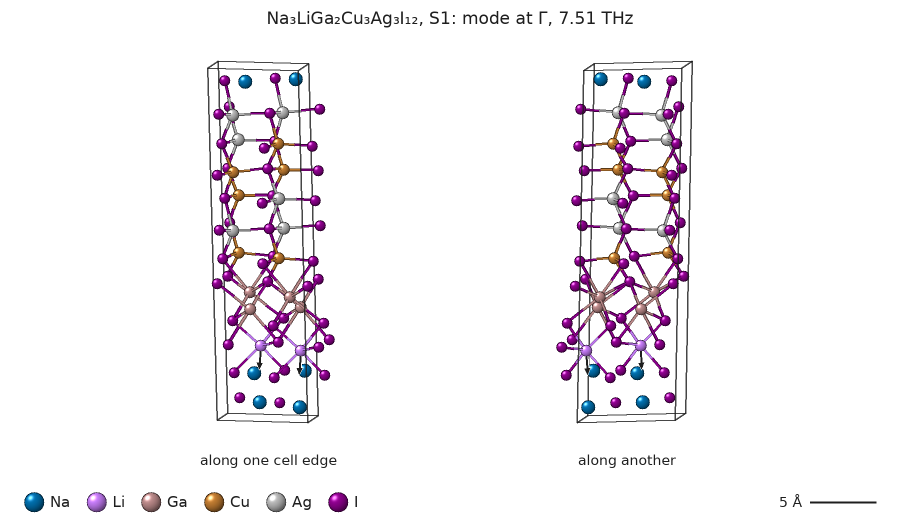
The highest mode at Γ, in S1: 7.51 THz (251 cm⁻¹). By kinetic energy it is 92% Li. The arrows give the atoms' displacements, much enlarged and seen along two edges of the cell. Those under 15% of the largest are left out.

## S30, at +1.3 meV/atom

Harmonic phonons, in a supercell of 120 atoms: the mean frequency is 2.67 THz and the highest 7.49 THz.
At Γ, in THz: 0.00 0.00 0.00 0.34 0.47 0.52 0.56 0.69 0.76 0.84 0.91 0.92 0.93 1.01 1.09 1.17 1.19 1.22 1.24 1.27 1.33 1.38 1.41 1.46 1.54 1.57 1.67 1.75 1.79 1.86 1.90 2.01 2.05 2.29 2.39 2.46 2.48 2.56 2.57 2.74 2.79 2.96 2.99 3.13 3.24 3.25 3.33 3.46 3.47 3.51 3.53 3.60 3.66 3.69 3.75 3.94 3.95 4.02 4.08 4.10 4.20 4.21 4.21 4.29 4.39 4.48 4.89 4.94 5.09 5.28 5.41 7.49
At the few wave vectors tested for instability, no mode lies below 0.3i THz.
The zero-point energy is 16.6 meV/atom. The vibrational free energy is -78.8 meV/atom at 300 K and -494.0 at 900 K, with entropies of 6.11 and 9.38 k per atom.

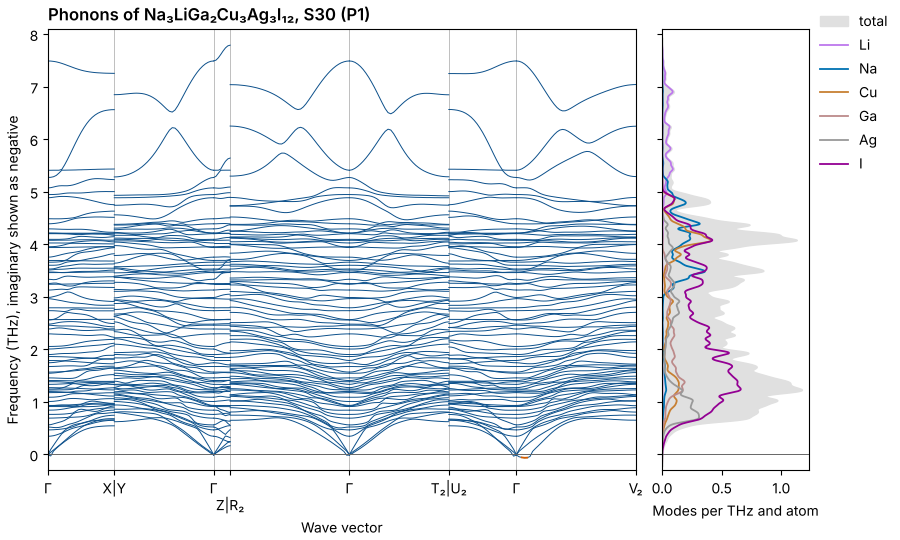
The phonon dispersion of S30, at +1.3 meV/atom, and its density of states by element, from finite displacements in a supercell of 768 atoms in the learned potential, with no splitting of longitudinal and transverse optical modes at Γ. No branch is imaginary by more than 0.1i THz. The top tenth of the frequency range, which ends near 7.7 THz, is 89% Li by kinetic energy, and the lowest 15% of the modes are 52% I and 32% Ag.

## S40, at +1.4 meV/atom

Harmonic phonons, in a supercell of 120 atoms: the mean frequency is 2.67 THz and the highest 7.51 THz.
At Γ, in THz: 0.00 0.00 0.00 0.34 0.47 0.51 0.55 0.69 0.76 0.88 0.91 0.92 0.93 1.02 1.09 1.17 1.19 1.20 1.24 1.28 1.35 1.36 1.41 1.46 1.55 1.56 1.69 1.76 1.79 1.85 1.87 2.01 2.04 2.25 2.37 2.45 2.51 2.55 2.56 2.73 2.79 2.96 2.98 3.13 3.24 3.25 3.33 3.44 3.47 3.50 3.51 3.60 3.65 3.69 3.75 3.92 3.95 4.02 4.08 4.09 4.20 4.20 4.21 4.29 4.38 4.41 4.66 4.94 4.98 5.27 5.46 7.51
At the few wave vectors tested for instability, no mode lies below 0.3i THz.
The zero-point energy is 16.5 meV/atom. The vibrational free energy is -79.1 meV/atom at 300 K and -494.8 at 900 K, with entropies of 6.12 and 9.39 k per atom.

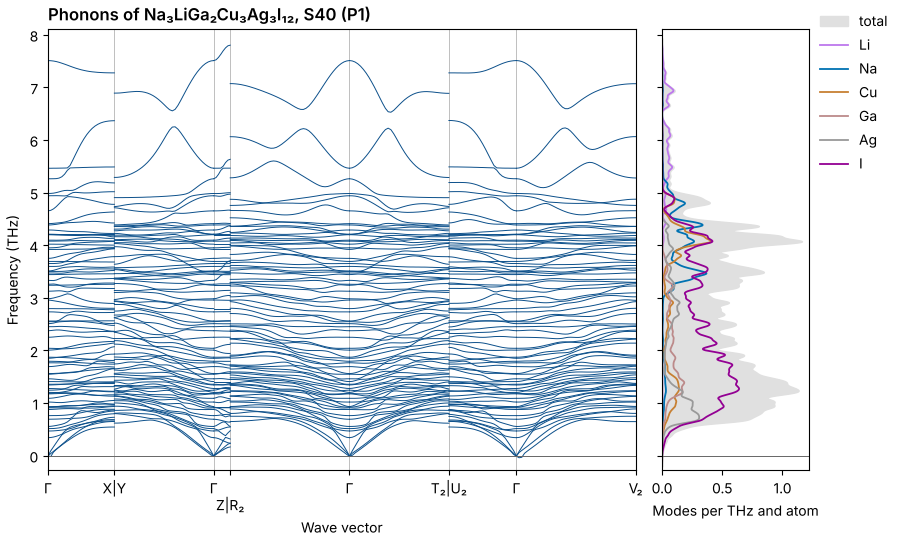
The phonon dispersion of S40, at +1.4 meV/atom, and its density of states by element, from finite displacements in a supercell of 768 atoms in the learned potential, with no splitting of longitudinal and transverse optical modes at Γ. No branch is imaginary by more than 0.1i THz. The top tenth of the frequency range, which ends near 7.7 THz, is 89% Li by kinetic energy, and the lowest 15% of the modes are 53% I and 31% Ag.
